# Vibrations at the zone centre, in DFT: Si4SnPbO12, polymorph F1

The nominal charges in Si4SnPbO12 are Si +4, Sn +4, Pb +4 and O -2.

The state of this polymorph that was run is F1-1.

## The relaxed cell

Frequencies are curvatures of the energy at its minimum, and a low one moves a lot with a small error in the structure. So the cell and the atoms were relaxed again with the settings that give the forces: r²SCAN+rVV10 in our DFT code, with projector-augmented waves up to 500 eV and a mesh of 6×6×3 k-points through Γ. All the runs here are without spin polarisation or spin–orbit coupling. Our DFT code's steps follow, between which the energy can also shift slightly as the basis follows the cell. The aim was forces under 0.004 eV/Å and stresses under 0.01 GPa.

| Step | Energy above the lowest (meV/atom) | Largest force component (eV/Å) | Pressure (GPa) |
| --- | --- | --- | --- |
| 1 | 0.027 | 0.0208 | -0.403 |
| 2 | 0.015 | 0.0045 | -0.345 |
| 3 | 0.000 | 0.0031 | -0.008 |
| 4 | 0.000 | 0.0007 | 0.000 |

The volume went from 9.348 to 9.333 Å³ per atom. The total energy at rest is -1518.9535 eV per atom, which compares only with runs of the same build and settings. The space group is P-31m and the point group -3m. The gap on this mesh is 2.31 eV. The primitive cell that it returned, averaged over that symmetry, has these vectors, as rows in Å. They fix the Cartesian axes x, y and z of every tensor below:

```
 4.6720   0.0000   0.0000
-2.3360   4.0461   0.0000
 0.0000   0.0000   8.8869
```

These are also the axes a, b and c to which the modes' labels refer.

| Atom | Fractional coordinates in the primitive cell |
| --- | --- |
| O1 | 0.36113 0.36113 0.86329 |
| O2 | 0.00000 0.63887 0.86329 |
| O3 | 0.63887 0.00000 0.86329 |
| O4 | 0.62512 0.00000 0.35409 |
| O5 | 0.37488 0.37488 0.35409 |
| O6 | 0.00000 0.62512 0.35409 |
| O7 | 0.63887 0.63887 0.13671 |
| O8 | 0.00000 0.36113 0.13671 |
| O9 | 0.36113 0.00000 0.13671 |
| O10 | 0.37488 0.00000 0.64591 |
| O11 | 0.62512 0.62512 0.64591 |
| O12 | 0.00000 0.37488 0.64591 |
| Si1 | 0.66667 0.33333 0.75512 |
| Si2 | 0.33333 0.66667 0.24488 |
| Si3 | 0.33333 0.66667 0.75512 |
| Si4 | 0.66667 0.33333 0.24488 |
| Sn1 | 0.00000 0.00000 0.00000 |
| Pb1 | 0.00000 0.00000 0.50000 |

## Displaced cells and force constants

Each atom that symmetry doesn't relate to an earlier one was moved by 0.015 Å, in as many directions as its site's symmetry needs, and in both senses unless symmetry turns one into the other. That takes 12 cells, where there would be 108 without symmetry. Our DFT code returned these energies in eV (at zero smearing) and forces along x, y and z in eV/Å, with the shifts in Å:

```
at rest; energy -27341.162885
O1 -0.00006 -0.00010 0.00022
O2 -0.00006 0.00010 0.00022
O3 0.00011 0.00000 0.00022
O4 0.00006 0.00000 0.00069
O5 -0.00003 -0.00005 0.00069
O6 -0.00003 0.00005 0.00069
O7 0.00006 0.00010 -0.00022
O8 0.00006 -0.00010 -0.00022
O9 -0.00011 0.00000 -0.00022
O10 -0.00006 0.00000 -0.00069
O11 0.00003 0.00005 -0.00069
O12 0.00003 -0.00005 -0.00069
Si1 0.00000 0.00000 0.00031
Si2 0.00000 0.00000 -0.00031
Si3 0.00000 0.00000 0.00031
Si4 0.00000 0.00000 -0.00031
Sn1 0.00000 0.00000 0.00000
Pb1 0.00000 0.00000 0.00000

O1 moved by 0.01500 0.00000 0.00000; energy -27341.160530
O1 -0.31541 0.01867 0.06994
O2 0.08564 -0.00283 -0.00672
O3 0.05094 -0.01722 0.00875
O4 -0.00005 0.00212 -0.00178
O5 -0.00131 -0.00072 -0.00024
O6 0.00204 -0.00377 -0.00377
O7 -0.00075 0.00245 0.00402
O8 0.00875 -0.00207 -0.01252
O9 -0.00004 -0.00296 0.00264
O10 0.00443 -0.01336 -0.01460
O11 0.00641 0.02173 -0.03575
O12 0.02542 -0.00011 0.02966
Si1 0.06226 -0.00610 -0.03396
Si2 0.00273 0.00401 0.00475
Si3 0.04768 -0.00787 0.00930
Si4 -0.00502 -0.00100 0.00302
Sn1 0.02473 0.01685 -0.02541
Pb1 0.00157 -0.00784 0.00265

O1 moved by -0.01500 0.00000 0.00000; energy -27341.160574
O1 0.30688 -0.01981 -0.06078
O2 -0.08570 0.00461 0.00717
O3 -0.05009 0.01592 -0.00831
O4 0.00011 -0.00213 0.00308
O5 0.00126 0.00062 0.00160
O6 -0.00210 0.00386 0.00509
O7 0.00076 -0.00229 -0.00452
O8 -0.00863 0.00187 0.01223
O9 -0.00029 0.00300 -0.00311
O10 -0.00470 0.01338 0.01315
O11 -0.00673 -0.02173 0.03444
O12 -0.02559 0.00002 -0.03170
Si1 -0.05285 0.00538 0.02758
Si2 -0.00273 -0.00406 -0.00531
Si3 -0.04842 0.01052 -0.01045
Si4 0.00502 0.00101 -0.00359
Sn1 -0.02464 -0.01807 0.02610
Pb1 -0.00156 0.00789 -0.00269

O1 moved by 0.00000 0.00000 0.01500; energy -27341.160556
O1 0.06484 0.11231 -0.31002
O2 -0.00706 -0.00595 -0.02418
O3 -0.00162 -0.00909 -0.02418
O4 0.00539 -0.00086 0.01863
O5 -0.00038 -0.00065 0.01192
O6 -0.00343 0.00424 0.01863
O7 0.00444 0.00769 0.02631
O8 -0.01247 0.00377 0.01986
O9 0.00950 -0.00892 0.01986
O10 -0.01734 0.02295 0.01444
O11 -0.03434 -0.05948 0.07546
O12 0.02854 -0.00354 0.01444
Si1 -0.03314 -0.00390 0.09288
Si2 0.00040 0.00094 -0.02953
Si3 0.01319 -0.03065 0.09288
Si4 0.00062 0.00082 -0.02953
Sn1 -0.02130 -0.03689 0.04674
Pb1 0.00416 0.00721 -0.03462

O1 moved by 0.00000 0.00000 -0.01500; energy -27341.160528
O1 -0.06575 -0.11388 0.31480
O2 0.00681 0.00573 0.02450
O3 0.00156 0.00876 0.02450
O4 -0.00535 0.00088 -0.01730
O5 0.00031 0.00054 -0.01050
O6 0.00344 -0.00419 -0.01730
O7 -0.00410 -0.00711 -0.02631
O8 0.01228 -0.00388 -0.01997
O9 -0.00950 0.00870 -0.01997
O10 0.01775 -0.02348 -0.01592
O11 0.03538 0.06129 -0.07883
O12 -0.02921 0.00363 -0.01592
Si1 0.03771 0.00357 -0.09469
Si2 -0.00044 -0.00091 0.02889
Si3 -0.01576 0.03445 -0.09469
Si4 -0.00057 -0.00084 0.02889
Sn1 0.01964 0.03402 -0.04451
Pb1 -0.00420 -0.00728 0.03431

O4 moved by -0.00750 0.01299 0.00000; energy -27341.160364
O1 0.00182 0.00338 -0.00324
O2 -0.00184 -0.00150 -0.00175
O3 0.00135 -0.00077 -0.00013
O4 0.13178 -0.31378 0.06869
O5 -0.04658 0.08851 -0.00868
O6 -0.00045 0.05407 0.00900
O7 -0.01373 0.02143 0.02832
O8 0.00936 0.00909 -0.01154
O9 -0.02209 -0.00533 -0.03507
O10 -0.00019 -0.00159 0.00369
O11 -0.00185 0.00394 -0.00711
O12 0.00158 0.00119 0.00102
Si1 0.00300 -0.00438 0.00197
Si2 -0.01096 0.05976 0.02042
Si3 -0.00412 0.00243 0.00328
Si4 -0.03069 0.07050 -0.04652
Sn1 0.00590 0.00572 0.00240
Pb1 -0.02227 0.00733 -0.02473

O4 moved by 0.00750 -0.01299 0.00000; energy -27341.160409
O1 -0.00194 -0.00357 0.00363
O2 0.00175 0.00166 0.00212
O3 -0.00110 0.00079 0.00056
O4 -0.12616 0.30684 -0.05717
O5 0.04505 -0.08938 0.01013
O6 0.00116 -0.05265 -0.00755
O7 0.01400 -0.02146 -0.02943
O8 -0.00923 -0.00949 0.01112
O9 0.02211 0.00502 0.03463
O10 0.00018 0.00154 -0.00508
O11 0.00190 -0.00385 0.00583
O12 -0.00151 -0.00136 -0.00244
Si1 -0.00303 0.00432 -0.00135
Si2 0.00876 -0.06208 -0.02333
Si3 0.00417 -0.00236 -0.00265
Si4 0.02682 -0.06142 0.03816
Sn1 -0.00594 -0.00575 -0.00242
Pb1 0.02301 -0.00679 0.02523

O4 moved by 0.00000 0.00000 0.01500; energy -27341.160652
O1 -0.00249 -0.00662 0.01823
O2 -0.00249 0.00662 0.01823
O3 0.00196 0.00000 0.01147
O4 -0.12447 0.00000 -0.29745
O5 0.00856 -0.00603 -0.02478
O6 0.00856 0.00603 -0.02478
O7 -0.01368 0.02719 0.01487
O8 -0.01368 -0.02719 0.01487
O9 0.06912 0.00000 0.07590
O10 -0.00905 0.00000 0.01887
O11 0.00175 -0.00658 0.01340
O12 0.00175 0.00658 0.01340
Si1 -0.00081 0.00325 -0.02548
Si2 0.02156 0.02783 0.09644
Si3 -0.00081 -0.00325 -0.02548
Si4 0.02156 -0.02783 0.09644
Sn1 -0.00691 0.00000 -0.03580
Pb1 0.03956 0.00000 0.04164

O4 moved by 0.00000 0.00000 -0.01500; energy -27341.160603
O1 0.00237 0.00642 -0.01770
O2 0.00237 -0.00642 -0.01770
O3 -0.00172 0.00000 -0.01096
O4 0.12699 0.00000 0.30463
O5 -0.00798 0.00612 0.02585
O6 -0.00798 -0.00612 0.02585
O7 0.01408 -0.02763 -0.01550
O8 0.01408 0.02763 -0.01550
O9 -0.07130 0.00000 -0.07839
O10 0.00850 0.00000 -0.01996
O11 -0.00171 0.00638 -0.01441
O12 -0.00171 -0.00638 -0.01441
Si1 0.00081 -0.00316 0.02591
Si2 -0.02367 -0.03257 -0.09967
Si3 0.00081 0.00316 0.02591
Si4 -0.02367 0.03257 -0.09967
Sn1 0.00690 0.00000 0.03539
Pb1 -0.03715 0.00000 -0.03966

Si1 moved by 0.00698 0.00000 0.01328; energy -27341.159470
O1 -0.00006 -0.00751 0.06638
O2 0.03282 0.03444 0.09199
O3 0.03840 -0.02538 0.09477
O4 -0.00358 0.00127 -0.02252
O5 -0.00095 0.00246 -0.02065
O6 0.00453 -0.00555 -0.02324
O7 0.00580 0.00763 -0.02588
O8 0.00060 -0.00671 -0.02582
O9 -0.00677 -0.00133 -0.02655
O10 0.03479 0.03514 0.09485
O11 0.04415 -0.03635 0.09075
O12 -0.00464 0.00564 0.06924
Si1 -0.21652 -0.00067 -0.40090
Si2 -0.00123 0.00003 0.04718
Si3 0.05157 -0.00246 -0.18790
Si4 0.00161 0.00018 0.04997
Sn1 0.01083 0.01347 0.06666
Pb1 0.00867 -0.01430 0.06167

Si1 moved by -0.00698 0.00000 -0.01328; energy -27341.159457
O1 0.00076 0.00717 -0.06670
O2 -0.02944 -0.02868 -0.08754
O3 -0.03553 0.02029 -0.09077
O4 0.00354 -0.00125 0.02371
O5 0.00102 -0.00245 0.02187
O6 -0.00457 0.00552 0.02445
O7 -0.00564 -0.00749 0.02544
O8 -0.00058 0.00654 0.02534
O9 0.00660 0.00134 0.02611
O10 -0.03721 -0.04060 -0.09981
O11 -0.04833 0.04264 -0.09671
O12 0.00366 -0.00587 -0.06953
Si1 0.21709 -0.00068 0.40210
Si2 0.00126 0.00003 -0.04762
Si3 -0.05154 0.00283 0.18846
Si4 -0.00163 -0.00019 -0.05040
Sn1 -0.01051 -0.01347 -0.06663
Pb1 -0.00895 0.01432 -0.06177

Sn1 moved by 0.00698 0.00000 0.01328; energy -27341.159700
O1 -0.01104 -0.03110 0.03100
O2 -0.01104 0.03110 0.03100
O3 0.06715 0.00000 0.05694
O4 -0.00974 0.00000 -0.03404
O5 0.00306 -0.00011 -0.02927
O6 0.00306 0.00011 -0.02927
O7 -0.01158 -0.03162 0.03071
O8 -0.01158 0.03162 0.03071
O9 0.07538 0.00000 0.06199
O10 -0.00980 0.00000 -0.03540
O11 0.00307 0.00005 -0.03053
O12 0.00307 -0.00005 -0.03053
Si1 0.01045 -0.01337 0.06700
Si2 0.01089 -0.01357 0.06629
Si3 0.01045 0.01337 0.06700
Si4 0.01089 0.01357 0.06629
Sn1 -0.13378 0.00000 -0.40960
Pb1 0.00105 0.00000 0.08971

Pb1 moved by 0.00698 0.00000 0.01328; energy -27341.160075
O1 0.00304 0.00025 -0.02833
O2 0.00304 -0.00025 -0.02833
O3 -0.01024 0.00000 -0.03417
O4 0.06209 0.00000 0.05235
O5 -0.01367 -0.03048 0.02758
O6 -0.01367 0.03048 0.02758
O7 0.00315 0.00062 -0.02880
O8 0.00315 -0.00062 -0.02880
O9 -0.01044 0.00000 -0.03464
O10 0.06867 0.00000 0.05536
O11 -0.01433 -0.03115 0.02653
O12 -0.01433 0.03115 0.02653
Si1 0.00902 0.01447 0.06192
Si2 0.00860 0.01415 0.06152
Si3 0.00902 -0.01447 0.06192
Si4 0.00860 -0.01415 0.06152
Sn1 0.00105 0.00000 0.08971
Pb1 -0.10275 0.00000 -0.36945
```

The force constants are Φ(iα, jβ) = −ΔF(jβ)/Δu(iα), with the forces at rest taken off. In the first cell the force on O1 changes by -0.31536 eV/Å along its shift, so its spring that way is 0.31536/0.015 = 21.024 eV/Å² from this one sense. The two senses are averaged, and symmetry supplies the other atoms.

An exact Φ is symmetric, and each row sums to zero over the atoms, since moving the whole crystal costs nothing. The raw one is asymmetric by 0.0015 eV/Å² in root mean square and 0.011 at most, and its sums miss zero by up to 0.00037. Both faults were taken out. That repair, weighted by the masses and applied to a mode's eigenvector, measures the mode's noise, which is taken as no less than the root-mean-square asymmetry divided by the mode's mean mass, weighted by the squared displacements. For the lowest mode its size is 0.000198 eV/Å²/amu, which is worth 521.47 × √0.000198 = 7.3 cm⁻¹. A mode whose frequency is under its own noise can't be told from zero.

Each site's own block of Φ gives the springs that hold it when all other atoms stand still, and the frequencies at which it would rattle alone:

| Site | Atoms | Principal springs (eV/Å²) | Lone frequencies (cm⁻¹) |
| --- | --- | --- | --- |
| O1 | 6 | 10.89 21.48 28.46 | 430 604 696 |
| O4 | 6 | 10.12 23.89 27.14 | 415 637 679 |
| Si1 | 4 | 30.24 31.06 31.06 | 541 548 548 |
| Sn1 | 1 | 19.16 19.16 30.85 | 210 210 266 |
| Pb1 | 1 | 14.72 14.72 27.83 | 139 139 191 |

## The modes

Dividing Φ by the square roots of the two masses gives the dynamical matrix, whose eigenvalues are the squared frequencies. Three are the crystal's rigid translations, which leaves 51 optical modes. The matrix was first split by the point group's representations, so that each mode has a label however close two frequencies lie. By symmetry the optical modes are 5A1g + 8Eg, allowed in Raman spectra alone; 6A2u + 9Eu, allowed in infrared spectra alone; 3A1u + 3A2g, allowed in neither.

For the highest mode the eigenvalue is 3.1486 eV/Å²/amu, and 521.47 × √3.1486 = 925.3 cm⁻¹. These are transverse frequencies, without the field of a long polar wave. The number of atoms that take part is the inverse of the sum of the squares of their shares of the kinetic energy.

| Mode | cm⁻¹ | THz | Symmetry | Allowed in | Atoms taking part | Kinetic energy and motion |
| --- | --- | --- | --- | --- | --- | --- |
| 1 | 141.9 | 4.25 | Eu | infrared | 2.3 | Pb 60%, Sn 30% |
| 2 | 185.3 | 5.55 | Eg | Raman | 14.6 | O 62%, Si 38% |
| 3 | 187.1 | 5.61 | A2u | infrared | 3.3 | Pb 54%, O 40% |
| 4 | 244.5 | 7.33 | Eu | infrared | 4.1 | Sn 47%, O 32% |
| 5 | 245.4 | 7.36 | A2u | infrared | 1.9 | Sn 72%, O 18% |
| 6 | 262.4 | 7.87 | A1g | Raman | 15.1 | O 65%, Si 35% |
| 7 | 313.5 | 9.40 | Eu | infrared | 12.8 | O 96% |
| 8 | 356.2 | 10.68 | A2g | silent | 4.7 | Si 92% |
| 9 | 364.5 | 10.93 | Eg | Raman | 12.6 | O 97% |
| 10 | 367.5 | 11.02 | A1u | silent | 4.5 | Si 94% |
| 11 | 450.7 | 13.51 | Eu | infrared | 16.0 | O 80%, Si 19% |
| 12 | 462.0 | 13.85 | Eg | Raman | 14.9 | O 86% |
| 13 | 464.5 | 13.93 | A2u | infrared | 10.1 | O 85% |
| 14 | 467.7 | 14.02 | A1g | Raman | 10.2 | O 89% |
| 15 | 488.3 | 14.64 | A2u | infrared | 9.5 | O 93% |
| 16 | 516.6 | 15.49 | A1g | Raman | 9.2 | O 98% |
| 17 | 535.9 | 16.07 | Eu | infrared | 11.2 | O 99%; stretches Si–O |
| 18 | 556.7 | 16.69 | Eg | Raman | 12.6 | O 94%; stretches Si–O |
| 19 | 584.4 | 17.52 | Eg | Raman | 16.0 | O 74%, Si 26%; stretches Si–O |
| 20 | 605.1 | 18.14 | Eu | infrared | 4.8 | Si 91% |
| 21 | 609.7 | 18.28 | Eg | Raman | 5.1 | Si 88% |
| 22 | 620.6 | 18.60 | Eu | infrared | 14.0 | O 59%, Si 40%; stretches Si–O |
| 23 | 667.4 | 20.01 | Eg | Raman | 15.7 | O 77%, Si 23%; stretches Si–O |
| 24 | 668.2 | 20.03 | Eu | infrared | 13.6 | O 93%; stretches Si–O |
| 25 | 677.0 | 20.30 | A2g | silent | 8.9 | O 94%; stretches Si–O |
| 26 | 696.7 | 20.89 | A1u | silent | 9.0 | O 95%; stretches Si–O |
| 27 | 714.2 | 21.41 | A2u | infrared | 8.8 | Si 64%, O 35%; stretches Si–O |
| 28 | 758.8 | 22.75 | A2g | silent | 8.5 | O 99%; stretches Si–O |
| 29 | 770.0 | 23.08 | A1u | silent | 8.7 | O 99%; stretches Si–O |
| 30 | 805.7 | 24.15 | A1g | Raman | 12.2 | O 99% |
| 31 | 808.1 | 24.23 | Eg | Raman | 12.6 | O 98%; stretches Si–O |
| 32 | 814.5 | 24.42 | A2u | infrared | 12.6 | O 97% |
| 33 | 823.5 | 24.69 | Eu | infrared | 13.2 | O 95%; stretches Si–O |
| 34 | 925.3 | 27.74 | A1g | Raman | 11.4 | Si 52%, O 48%; stretches Si–O |

The eigenvectors of the lowest and highest modes follow, weighted by mass and of unit length, with one partner of any degenerate set:

| Atom | 142 cm⁻¹ (Eu) | 185 cm⁻¹ (Eg) | 187 cm⁻¹ (A2u) | 824 cm⁻¹ (Eu) | 925 cm⁻¹ (A1g) |
| --- | --- | --- | --- | --- | --- |
| O1 | -0.086 0.023 -0.001 | 0.219 -0.018 0.004 | 0.035 0.060 0.172 | -0.163 -0.190 0.263 | 0.044 0.076 -0.208 |
| O2 | -0.093 0.044 -0.003 | 0.219 -0.005 0.005 | 0.035 -0.060 0.172 | 0.174 -0.133 -0.217 | 0.044 -0.076 -0.208 |
| O3 | -0.107 0.028 0.004 | 0.207 -0.012 -0.009 | -0.069 0.000 0.172 | -0.043 0.130 -0.047 | -0.088 0.000 -0.208 |
| O4 | -0.022 0.017 0.019 | -0.233 0.013 0.022 | -0.107 0.000 0.147 | 0.041 -0.142 0.044 | 0.048 0.000 0.165 |
| O5 | -0.048 0.023 -0.004 | -0.239 0.016 -0.010 | 0.054 0.093 0.147 | 0.159 0.175 -0.247 | -0.024 -0.042 0.165 |
| O6 | -0.040 -0.003 -0.015 | -0.238 0.010 -0.012 | 0.054 -0.093 0.147 | -0.174 0.119 0.203 | -0.024 0.042 0.165 |
| O7 | -0.086 0.023 -0.001 | -0.219 0.018 -0.004 | 0.035 0.060 0.172 | -0.163 -0.190 0.263 | -0.044 -0.076 0.208 |
| O8 | -0.093 0.044 -0.003 | -0.219 0.005 -0.005 | 0.035 -0.060 0.172 | 0.174 -0.133 -0.217 | -0.044 0.076 0.208 |
| O9 | -0.107 0.028 0.004 | -0.207 0.012 0.009 | -0.069 0.000 0.172 | -0.043 0.130 -0.047 | 0.088 0.000 0.208 |
| O10 | -0.022 0.017 0.019 | 0.233 -0.013 -0.022 | -0.107 0.000 0.147 | 0.041 -0.142 0.044 | -0.048 0.000 -0.165 |
| O11 | -0.048 0.023 -0.004 | 0.239 -0.016 0.010 | 0.054 0.093 0.147 | 0.159 0.175 -0.247 | 0.024 0.042 -0.165 |
| O12 | -0.040 -0.003 -0.015 | 0.238 -0.010 0.012 | 0.054 -0.093 0.147 | -0.174 0.119 0.203 | 0.024 -0.042 -0.165 |
| Si1 | -0.071 0.060 0.000 | 0.308 -0.024 0.000 | 0.000 0.000 0.117 | 0.109 -0.006 0.000 | 0.000 0.000 0.360 |
| Si2 | -0.071 0.060 0.000 | -0.308 0.024 0.000 | 0.000 0.000 0.117 | 0.109 -0.006 0.000 | 0.000 0.000 -0.360 |
| Si3 | -0.093 -0.005 0.000 | 0.309 -0.009 0.000 | 0.000 0.000 0.117 | -0.105 0.029 0.000 | 0.000 0.000 0.360 |
| Si4 | -0.093 -0.005 0.000 | -0.309 0.009 0.000 | 0.000 0.000 0.117 | -0.105 0.029 0.000 | 0.000 0.000 -0.360 |
| Sn1 | -0.517 0.172 0.000 | 0.000 0.000 0.000 | 0.000 0.000 0.039 | 0.009 0.051 0.000 | 0.000 0.000 0.000 |
| Pb1 | 0.732 -0.243 0.000 | 0.000 0.000 0.000 | 0.000 0.000 -0.734 | -0.006 -0.033 0.000 | 0.000 0.000 0.000 |

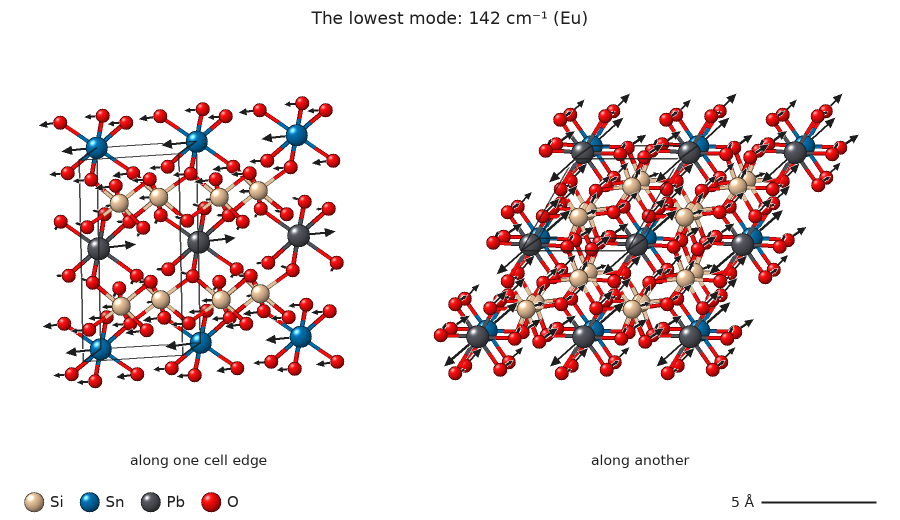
The lowest mode of polymorph F1 of Si4SnPbO12, at 142 cm⁻¹ (Eu). Its kinetic energy and motion: Pb 60%, Sn 30%. One of its partners is drawn. The arrows give the atoms' displacements, much enlarged and seen along two edges of the cell. Those under 15% of the largest are left out.

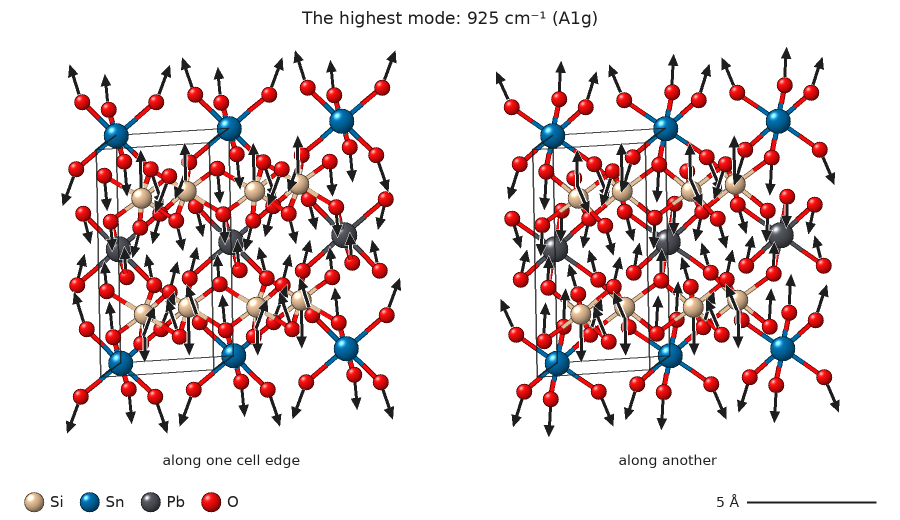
The highest mode of polymorph F1 of Si4SnPbO12, at 925 cm⁻¹ (A1g). Its kinetic energy and motion: Si 52%, O 48%; stretches Si–O. The arrows give the atoms' displacements, much enlarged and seen along two edges of the cell. Those under 15% of the largest are left out.

## Convergence and error bars

To test the settings, a mode was frozen in, by 0.03 Å for the atom that moves most, in both senses. The table has its normal coordinate Q in Å √amu, and the returned forces projected on it, in eV/(Å √amu). The frequency is 521.47 times the root of (F₋ − F₊)/2Q.

| Mode | k-mesh | Cutoff (eV) | Q | F₊ | F₋ | cm⁻¹ |
| --- | --- | --- | --- | --- | --- | --- |
| 621 cm⁻¹ (Eu) | 6×6×3 | 500 | 0.41295 | -0.586409 | 0.586409 | 621.41 |
| 621 cm⁻¹ (Eu) | 9×9×4 | 500 | 0.41295 | -0.586409 | 0.586409 | 621.41 |
| 621 cm⁻¹ (Eu) | 6×6×3 | 650 | 0.41295 | -0.585922 | 0.585922 | 621.16 |
| 925 cm⁻¹ (A1g) | 6×6×3 | 500 | 0.44215 | -1.368717 | 1.399437 | 922.62 |
| 925 cm⁻¹ (A1g) | 9×9×4 | 500 | 0.44215 | -1.368509 | 1.399417 | 922.59 |
| 925 cm⁻¹ (A1g) | 6×6×3 | 650 | 0.44215 | -1.368085 | 1.398716 | 922.40 |

So the mode at 621 cm⁻¹ (Eu) moves by 0.00 for the finer mesh, 0.26 for the higher cutoff, 0.85 for freezing the mode in place of single atoms and 0.07 for the noise in the force constants, which add in quadrature to ±0.9 cm⁻¹.

So the mode at 925 cm⁻¹ (A1g) moves by 0.04 for the finer mesh, 0.23 for the higher cutoff, 2.69 for freezing the mode in place of single atoms and 0.08 for the noise in the force constants, which add in quadrature to ±2.8 cm⁻¹.

The error bars are numerical, and rounded up. They leave out the functional's own error, which is usually the larger, and all effects of temperature.

## Against the learned potential

The search for structures calculated the same modes in its learned interatomic potential, which is neither PET-MAD nor PET-OMat, and returned the frequencies in the last column.

| Place | DFT (cm⁻¹) | Potential (cm⁻¹) |
| --- | --- | --- |
| 1 | 142 | 148 |
| 2 | 142 | 148 |
| 3 | 185 | 194 |
| 4 | 185 | 194 |
| 5 | 187 | 194 |
| 6 | 244 | 252 |
| 7 | 244 | 253 |
| 8 | 245 | 253 |
| 9 | 262 | 273 |
| 10 | 314 | 322 |
| 11 | 314 | 322 |
| 12 | 356 | 361 |
| 13 | 365 | 374 |
| 14 | 365 | 375 |
| 15 | 368 | 375 |
| 16 | 451 | 464 |
| 17 | 451 | 464 |
| 18 | 462 | 473 |
| 19 | 462 | 473 |
| 20 | 465 | 487 |
| 21 | 468 | 494 |
| 22 | 488 | 505 |
| 23 | 517 | 532 |
| 24 | 536 | 547 |
| 25 | 536 | 547 |
| 26 | 557 | 571 |
| 27 | 557 | 571 |
| 28 | 584 | 595 |
| 29 | 584 | 595 |
| 30 | 605 | 618 |
| 31 | 605 | 618 |
| 32 | 610 | 622 |
| 33 | 610 | 622 |
| 34 | 621 | 638 |
| 35 | 621 | 638 |
| 36 | 667 | 682 |
| 37 | 667 | 682 |
| 38 | 668 | 683 |
| 39 | 668 | 683 |
| 40 | 677 | 693 |
| 41 | 697 | 713 |
| 42 | 714 | 730 |
| 43 | 759 | 768 |
| 44 | 770 | 780 |
| 45 | 806 | 821 |
| 46 | 808 | 821 |
| 47 | 808 | 834 |
| 48 | 815 | 839 |
| 49 | 824 | 844 |
| 50 | 824 | 844 |
| 51 | 925 | 965 |

Paired in order of frequency, the learned potential's 51 optical modes differ from DFT's by 15 cm⁻¹ in root mean square, and by 40 at most. Above 100 cm⁻¹ the potential is 2.5% higher at the median. Its lowest is 148 cm⁻¹ and its highest 965. Each method is on its own relaxed cell.

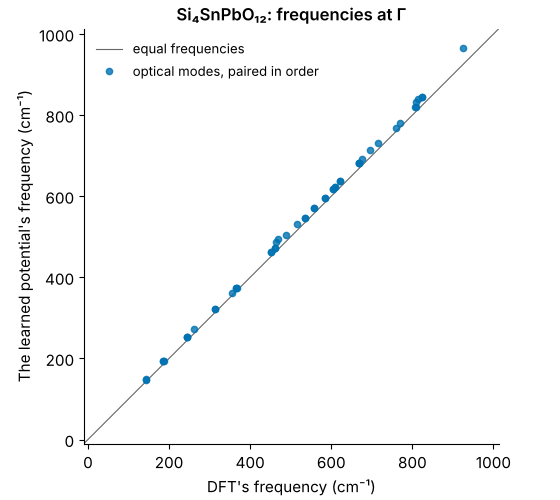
The optical frequencies at Γ of polymorph F1 of Si4SnPbO12, in the learned potential against DFT, paired in order of frequency and not by symmetry. An imaginary frequency is drawn as negative.

```
Our DFT code, r²SCAN+rVV10, a relaxation of the cell and the atoms: 18 atoms (P-31m at rest), 6×6×3 k-points, 500 eV, 4 s on one NVIDIA H100 GPU
Our DFT code, r²SCAN+rVV10, the forces and stress at rest: 18 atoms (P-31m at rest), 6×6×3 k-points, 500 eV, 3 s on one NVIDIA H100 GPU
Our DFT code, r²SCAN+rVV10, the forces of a displaced cell: 18 atoms (P-31m at rest), 6×6×3 k-points, 500 eV, 3 s (median of 12 runs) on one NVIDIA H100 GPU
Our DFT code, r²SCAN+rVV10, the forces of a frozen mode: 18 atoms (P-31m at rest), 6×6×3 k-points, 500 eV, 3 s (median of 4 runs) on one NVIDIA H100 GPU
Our DFT code, r²SCAN+rVV10, the forces of a frozen mode: 18 atoms (P-31m at rest), 9×9×4 k-points, 500 eV, 3 s (median of 4 runs) on one NVIDIA H100 GPU
Our DFT code, r²SCAN+rVV10, the forces of a frozen mode: 18 atoms (P-31m at rest), 6×6×3 k-points, 650 eV, 3 s (median of 4 runs) on one NVIDIA H100 GPU
```

## Limits

Only Γ was calculated, so these modes say nothing of distortions that enlarge the cell. They are harmonic, at 0 K.
